# Charges and bonding: Ba5Mg4Br18, polymorph S1

The nominal charges in Ba5Mg4Br18 are Ba +2, Mg +2 and Br -1.

It is one ordered structure, in space group P1.

Bader's analysis divides space at the surfaces across which the electron density has no gradient, so that each nucleus has a basin. The basins were found in the density of all electrons, rebuilt from the projector-augmented waves, with the weights of Yu and Trinkle in critic2. The smooth valence density was then added up in them, since a grid can't resolve the cusps at the nuclei.

The cell has 27 atoms, and these vectors in Å, which fix the axes x, y and z and all fractional coordinates: a₁ = (6.9993, 0.0007, 0.0030); a₂ = (0.0479, 8.1416, 0.0108); a₃ = (2.8292, 3.2971, 15.0625). The density is that of r²SCAN+rVV10 in VASP at 600 eV, on a 4×3×2 mesh of k-points, and is tabulated on a grid of 120×144×270 points.

```
       N       E                     dE             d eps       ncg     rms          rms(c)
DAV:   1    -0.446021752269E+03   -0.44602E+03   -0.55618E+00  4104   0.931E+00    0.152E+00
DAV:   2    -0.446027287108E+03   -0.55348E-02   -0.48058E-01  5216   0.295E+00    0.118E+00
DAV:   3    -0.445997420369E+03    0.29867E-01   -0.15094E-01  4336   0.111E+00    0.254E-01
DAV:   4    -0.445999439183E+03   -0.20188E-02   -0.35841E-02  4648   0.568E-01    0.178E-01
DAV:   5    -0.445999564456E+03   -0.12527E-03   -0.28566E-03  5304   0.213E-01    0.107E-01
DAV:   6    -0.445999240432E+03    0.32402E-03   -0.13262E-03  4504   0.100E-01    0.221E-02
DAV:   7    -0.445999253101E+03   -0.12668E-04   -0.18495E-04  4888   0.520E-02    0.119E-02
DAV:   8    -0.445999256014E+03   -0.29131E-05   -0.42221E-05  3976   0.250E-02
   1 F= -.44599926E+03 E0= -.44599926E+03  d E =-.320679E-17
```

This is critic2's table, with the atoms in order of atomic number. Volumes are in bohr³, each of 0.14818 Å³. The last column has the valence electrons in each basin, and the columns cp, ncp and mult, which label the sites, aren't used. Nor are Pop and Lap, the sums of the whole density and its Laplacian, which the cusps spoil.

```
* Integrated atomic properties
# Integrable properties 1 to 4
# Id   cp   ncp   Name  Z   mult     Volume            Pop             Lap          electrons
  1    1    1      Mg   12  --   4.05614956E+01  1.02912764E+01 -3.18642624E-01  3.36872581E-01
  2    2    2      Mg   12  --   4.08691473E+01  1.02841100E+01  3.09977507E-01  3.36986415E-01
  3    3    3      Mg   12  --   4.33228672E+01  1.02594186E+01 -2.68593817E-01  3.27812105E-01
  4    4    4      Mg   12  --   4.06321650E+01  1.04068728E+01  8.15543983E-02  3.37173793E-01
  5    5    5      Br   35  --   2.78212631E+02  3.46910740E+01  3.56743953E-01  7.83081455E+00
  6    6    6      Br   35  --   2.61041608E+02  3.55973053E+01  2.03256826E-01  7.80298228E+00
  7    7    7      Br   35  --   2.62430121E+02  3.50548533E+01  1.39187740E-01  7.81628023E+00
  8    8    8      Br   35  --   2.53030608E+02  3.60474076E+01  1.04469350E+00  7.80276394E+00
  9    9    9      Br   35  --   2.80421956E+02  3.54891763E+01 -8.96910900E-01  7.82339608E+00
  10   10   10     Br   35  --   2.54085395E+02  3.45128814E+01  7.01832213E-01  7.79859512E+00
  11   11   11     Br   35  --   2.61089440E+02  3.50110272E+01  1.55917507E-01  7.79838407E+00
  12   12   12     Br   35  --   2.59768823E+02  3.52103376E+01  1.50791761E-01  7.80706649E+00
  13   13   13     Br   35  --   2.49143638E+02  3.54738089E+01 -1.00105594E+00  7.79741175E+00
  14   14   14     Br   35  --   2.55366847E+02  3.85044884E+01  1.43449752E-01  7.78953419E+00
  15   15   15     Br   35  --   2.55972597E+02  3.46662835E+01  1.65985533E-01  7.80656517E+00
  16   16   16     Br   35  --   2.69038604E+02  3.60615390E+01  9.63652926E-01  7.79993555E+00
  17   17   17     Br   35  --   2.56472379E+02  3.46711784E+01 -1.84672135E-02  7.80437721E+00
  18   18   18     Br   35  --   2.60395510E+02  3.51118406E+01  7.08655773E-02  7.81924360E+00
  19   19   19     Br   35  --   2.66573906E+02  3.48775442E+01 -4.42109546E-01  7.80019456E+00
  20   20   20     Br   35  --   2.64764227E+02  3.45791222E+01 -5.95270057E-01  7.80057742E+00
  21   21   21     Br   35  --   2.39806941E+02  3.44684429E+01  4.38741295E-02  7.82042160E+00
  22   22   22     Br   35  --   2.68303200E+02  3.47640723E+01 -4.89734112E-01  7.82749277E+00
  23   23   23     Ba   56  --   1.82488315E+02  5.29409444E+01 -5.28646565E-01  8.43236527E+00
  24   24   24     Ba   56  --   1.88989530E+02  5.29730320E+01  2.09890953E+00  8.40916263E+00
  25   25   25     Ba   56  --   1.82239861E+02  5.27740683E+01 -2.15625591E+00  8.42862222E+00
  26   26   26     Ba   56  --   1.84142541E+02  5.28347808E+01  7.12829101E-01  8.42804898E+00
  27   27   27     Ba   56  --   1.91082268E+02  5.25959632E+01 -6.27835274E-01  8.41691912E+00
------------------------------------------------------------------------------------------------
  Sum                            5.79024662E+03  9.40152850E+02 -2.18088880E-11  1.84000000E+02
```

critic2 took 16.2 s, reading the grids included, with 16 threads (AMD EPYC).

The basins hold 184.000 of the cell's 184 valence electrons, and fill 858.03 of its 858.03 Å³. An atom's charge is the valence count that the calculation gives it, less the electrons N in its basin. Its radius is that of a sphere of the basin's volume.

| Site | Atoms | Fractional position | Valence | N | Charge (e) | Volume (Å³) | Radius (Å) |
| --- | --- | --- | --- | --- | --- | --- | --- |
| Ba1 | 1 | 0.951 0.006 0.061 | 10 | 8.432 | +1.568 | 27.04 | 1.86 |
| Ba2 | 1 | 0.524 0.501 0.083 | 10 | 8.409 | +1.591 | 28.01 | 1.88 |
| Ba3 | 1 | 0.601 0.837 0.731 | 10 | 8.429 | +1.571 | 27.01 | 1.86 |
| Ba4 | 1 | 0.172 0.340 0.739 | 10 | 8.428 | +1.572 | 27.29 | 1.87 |
| Ba5 | 1 | 0.779 0.766 0.399 | 10 | 8.417 | +1.583 | 28.32 | 1.89 |
| Mg1 | 1 | 0.057 0.666 0.898 | 2 | 0.337 | +1.663 | 6.01 | 1.13 |
| Mg2 | 1 | 0.707 0.299 0.558 | 2 | 0.337 | +1.663 | 6.06 | 1.13 |
| Mg3 | 1 | 0.259 0.227 0.439 | 2 | 0.328 | +1.672 | 6.42 | 1.15 |
| Mg4 | 1 | 0.402 0.035 0.233 | 2 | 0.337 | +1.663 | 6.02 | 1.13 |
| Br1 | 1 | 0.053 0.464 0.506 | 7 | 7.831 | -0.831 | 41.23 | 2.14 |
| Br2 | 1 | 0.073 0.610 0.066 | 7 | 7.803 | -0.803 | 38.68 | 2.10 |
| Br3 | 1 | 0.604 0.390 0.404 | 7 | 7.816 | -0.816 | 38.89 | 2.10 |
| Br4 | 1 | 0.725 0.824 0.931 | 7 | 7.803 | -0.803 | 37.50 | 2.08 |
| Br5 | 1 | 0.207 0.305 0.276 | 7 | 7.823 | -0.823 | 41.55 | 2.15 |
| Br6 | 1 | 0.620 0.760 0.208 | 7 | 7.799 | -0.799 | 37.65 | 2.08 |
| Br7 | 1 | 0.734 0.203 0.209 | 7 | 7.798 | -0.798 | 38.69 | 2.10 |
| Br8 | 1 | 0.537 0.584 0.599 | 7 | 7.807 | -0.807 | 38.49 | 2.09 |
| Br9 | 1 | 0.392 0.512 0.868 | 7 | 7.797 | -0.797 | 36.92 | 2.07 |
| Br10 | 1 | 0.117 0.833 0.240 | 7 | 7.790 | -0.790 | 37.84 | 2.08 |
| Br11 | 1 | 0.873 0.365 0.927 | 7 | 7.807 | -0.807 | 37.93 | 2.08 |
| Br12 | 1 | 0.045 0.722 0.726 | 7 | 7.800 | -0.800 | 39.87 | 2.12 |
| Br13 | 1 | 0.240 0.975 0.866 | 7 | 7.804 | -0.804 | 38.01 | 2.09 |
| Br14 | 1 | 0.368 0.932 0.409 | 7 | 7.819 | -0.819 | 38.59 | 2.10 |
| Br15 | 1 | 0.738 0.217 0.725 | 7 | 7.800 | -0.800 | 39.50 | 2.11 |
| Br16 | 1 | 0.398 0.134 0.061 | 7 | 7.801 | -0.801 | 39.23 | 2.11 |
| Br17 | 1 | 0.363 0.114 0.603 | 7 | 7.820 | -0.820 | 35.54 | 2.04 |
| Br18 | 1 | 0.888 0.029 0.519 | 7 | 7.827 | -0.827 | 39.76 | 2.12 |

For an error bar the charges were found again in r²SCAN with lighter settings: 500 eV, a 2×2×1 mesh, a grid of 100×120×216 points and no rVV10.

```
* Integrated atomic properties
# Integrable properties 1 to 4
# Id   cp   ncp   Name  Z   mult     Volume            Pop             Lap          electrons
  1    1    1      Mg   12  --   4.07026086E+01  1.05640898E+01 -2.83464494E+00  3.37665852E-01
  2    2    2      Mg   12  --   4.10155307E+01  1.01688396E+01 -2.28438569E-01  3.37736669E-01
  3    3    3      Mg   12  --   4.34459720E+01  1.05919745E+01  1.74092934E-01  3.28160800E-01
  4    4    4      Mg   12  --   4.07832933E+01  1.02622245E+01  1.12639656E-01  3.38016613E-01
  5    5    5      Br   35  --   2.78317904E+02  3.43377368E+01 -1.05536805E-01  7.83139558E+00
  6    6    6      Br   35  --   2.61006837E+02  3.45624907E+01 -1.28518101E+00  7.80396980E+00
  7    7    7      Br   35  --   2.62306479E+02  3.46167962E+01 -1.60721904E-01  7.81625316E+00
  8    8    8      Br   35  --   2.52998567E+02  3.48095639E+01  1.44758945E+00  7.80389281E+00
  9    9    9      Br   35  --   2.80248889E+02  3.43079885E+01  2.86540128E-01  7.82347941E+00
  10   10   10     Br   35  --   2.54063713E+02  4.07596711E+01  8.42249901E+00  7.80008601E+00
  11   11   11     Br   35  --   2.61138885E+02  3.43717106E+01  1.75222363E+00  7.79979249E+00
  12   12   12     Br   35  --   2.59674991E+02  3.44960339E+01  8.30348107E-02  7.80821542E+00
  13   13   13     Br   35  --   2.49103927E+02  3.42904434E+01 -4.90159711E-01  7.79843654E+00
  14   14   14     Br   35  --   2.55389362E+02  3.49678495E+01 -6.51606966E-01  7.79050035E+00
  15   15   15     Br   35  --   2.55976624E+02  3.52164066E+01  1.17722826E+00  7.80794446E+00
  16   16   16     Br   35  --   2.69042221E+02  3.42270022E+01  1.91018945E+00  7.80078321E+00
  17   17   17     Br   35  --   2.56469978E+02  7.51449361E+01 -6.74553646E+00  7.80573794E+00
  18   18   18     Br   35  --   2.60302825E+02  3.47649819E+01 -6.18946613E-01  7.81927836E+00
  19   19   19     Br   35  --   2.66544157E+02  3.49065323E+01 -3.81717285E-01  7.80093983E+00
  20   20   20     Br   35  --   2.64739535E+02  3.68447330E+01  9.85559271E+00  7.80151342E+00
  21   21   21     Br   35  --   2.39654640E+02  3.47245301E+01 -2.56272502E+00  7.82057278E+00
  22   22   22     Br   35  --   2.68354823E+02  3.47197830E+01  1.67212438E+00  7.82839840E+00
  23   23   23     Ba   56  --   1.82465283E+02  5.52446335E+01 -2.30431037E+00  8.42865979E+00
  24   24   24     Ba   56  --   1.89049109E+02  5.33862208E+01 -2.80393251E-01  8.40567356E+00
  25   25   25     Ba   56  --   1.82256429E+02  5.37219320E+01  1.93792861E-01  8.42512891E+00
  26   26   26     Ba   56  --   1.84166453E+02  5.22365177E+01  1.32039286E+00  8.42445201E+00
  27   27   27     Ba   56  --   1.91027586E+02  6.57138036E+01 -9.75802124E+00  8.41331526E+00
------------------------------------------------------------------------------------------------
  Sum                            5.79024662E+03  9.93959426E+02 -2.32986963E-11  1.83999999E+02
```

critic2 took 8.6 s, reading the grids included, with 16 threads (AMD EPYC).

Then they were found with those settings in the hybrid HSE06.

```
       N       E                     dE             d eps       ncg     rms          rms(c)
DAV:   1    -0.121005762608E+03   -0.12101E+03   -0.48945E+00  1180   0.813E+00    0.272E+00
DAV:   2    -0.121033645990E+03   -0.27883E-01   -0.15604E-01  1524   0.227E+00    0.218E+00
DAV:   3    -0.121028904891E+03    0.47411E-02   -0.73602E-03  1428   0.388E-01    0.165E+00
DAV:   4    -0.121027272605E+03    0.16323E-02   -0.47429E-03  1144   0.175E-01    0.123E+00
DAV:   5    -0.121027206076E+03    0.66529E-04   -0.24046E-03  1056   0.154E-01    0.924E-01
DAV:   6    -0.121027435134E+03   -0.22906E-03   -0.71265E-04   696   0.123E-01    0.693E-01
DAV:   7    -0.121027641612E+03   -0.20648E-03   -0.33325E-04   672   0.151E-01    0.520E-01
DAV:   8    -0.121027798493E+03   -0.15688E-03   -0.33100E-04   660   0.149E-01    0.391E-01
DAV:   9    -0.121027924461E+03   -0.12597E-03   -0.28428E-04   636   0.154E-01    0.293E-01
DAV:  10    -0.121028020548E+03   -0.96086E-04   -0.23291E-04   624   0.134E-01    0.220E-01
DAV:  11    -0.121028091509E+03   -0.70961E-04   -0.17530E-04   600   0.126E-01    0.165E-01
DAV:  12    -0.121028143406E+03   -0.51897E-04   -0.12738E-04   588   0.103E-01    0.124E-01
DAV:  13    -0.121028180925E+03   -0.37519E-04   -0.89304E-05   576   0.932E-02    0.935E-02
DAV:  14    -0.121028207482E+03   -0.26557E-04   -0.61039E-05   576   0.737E-02
   1 F= -.12102821E+03 E0= -.12102821E+03  d E =-.122706E-17
```

```
* Integrated atomic properties
# Integrable properties 1 to 4
# Id   cp   ncp   Name  Z   mult     Volume            Pop             Lap          electrons
  1    1    1      Mg   12  --   4.10032034E+01  1.05777333E+01 -3.02306735E+00  3.50543103E-01
  2    2    2      Mg   12  --   4.13248952E+01  1.01823152E+01 -2.77116991E-01  3.50560113E-01
  3    3    3      Mg   12  --   4.38016664E+01  1.06053658E+01  2.58933617E-01  3.40886676E-01
  4    4    4      Mg   12  --   4.10841151E+01  1.02757421E+01  1.70762262E-01  3.50797866E-01
  5    5    5      Br   35  --   2.78424557E+02  3.43339781E+01 -1.63441904E-01  7.82852635E+00
  6    6    6      Br   35  --   2.61138019E+02  3.45618656E+01 -1.20044086E+00  7.80300267E+00
  7    7    7      Br   35  --   2.62267437E+02  3.46122455E+01 -1.46043240E-01  7.81224732E+00
  8    8    8      Br   35  --   2.53168303E+02  3.48089821E+01  1.40394038E+00  7.80298946E+00
  9    9    9      Br   35  --   2.80282881E+02  3.43038334E+01  3.01150038E-01  7.81963046E+00
  10   10   10     Br   35  --   2.54173202E+02  4.07597879E+01  7.85302535E+00  7.79991201E+00
  11   11   11     Br   35  --   2.61288622E+02  3.43708886E+01  1.84094109E+00  7.79875112E+00
  12   12   12     Br   35  --   2.59815386E+02  3.44954491E+01  2.44115109E-01  7.80807101E+00
  13   13   13     Br   35  --   2.49252418E+02  3.42899832E+01 -6.94506698E-01  7.79772978E+00
  14   14   14     Br   35  --   2.55470859E+02  3.49669158E+01 -5.61950371E-01  7.78952073E+00
  15   15   15     Br   35  --   2.56096675E+02  3.52161947E+01  1.13690280E+00  7.80736111E+00
  16   16   16     Br   35  --   2.69231234E+02  3.42264451E+01  2.04506766E+00  7.80043448E+00
  17   17   17     Br   35  --   2.56611663E+02  7.51447498E+01 -6.56345548E+00  7.80547268E+00
  18   18   18     Br   35  --   2.60316364E+02  3.47613522E+01 -5.37973469E-01  7.81608135E+00
  19   19   19     Br   35  --   2.66748936E+02  3.49056667E+01 -3.49627242E-01  7.80041896E+00
  20   20   20     Br   35  --   2.64909751E+02  3.68445129E+01  9.30684053E+00  7.80092705E+00
  21   21   21     Br   35  --   2.39686661E+02  3.47215828E+01 -2.29954656E+00  7.81788105E+00
  22   22   22     Br   35  --   2.68420271E+02  3.47173831E+01  1.55600852E+00  7.82658534E+00
  23   23   23     Ba   56  --   1.81812158E+02  5.52393932E+01 -2.03159339E+00  8.42341479E+00
  24   24   24     Ba   56  --   1.88397909E+02  5.33806581E+01 -1.13451996E-01  8.40022312E+00
  25   25   25     Ba   56  --   1.81605796E+02  5.37165538E+01 -1.44893415E-01  8.42005470E+00
  26   26   26     Ba   56  --   1.83527551E+02  5.22311532E+01  1.32335422E+00  8.41945074E+00
  27   27   27     Ba   56  --   1.90386092E+02  6.57086102E+01 -9.33393261E+00  8.40852540E+00
------------------------------------------------------------------------------------------------
  Sum                            5.79024662E+03  9.93959341E+02  1.52304835E-11  1.83999999E+02
```

The error bar is the root of the sum of the squares of the two changes in each element's mean. It covers the settings and the choice between these two functionals, and not the choice of how to divide space.

| Element | First run (e) | Lighter settings (e) | HSE06 (e) | ± |
| --- | --- | --- | --- | --- |
| Ba | +1.577 | +1.581 | +1.586 | 0.006 |
| Mg | +1.665 | +1.665 | +1.652 | 0.013 |
| Br | -0.808 | -0.809 | -0.808 | 0.002 |

Hirshfeld's rule divides space otherwise. It shares the density at each point among the atoms in proportion to their free, neutral densities, and usually gives smaller charges. Here it was applied to the smooth valence density of the first run.

```
* Integrated atomic properties
# Integrable properties 1 to 4
# Id   cp   ncp   Name  Z   mult     Volume            Pop             Lap          electrons
  1    1    1      Mg   12  --   1.32036106E+02  1.16858746E+01  2.14668610E+00  1.74293931E+00
  2    2    2      Mg   12  --   1.36062290E+02  1.16838947E+01  2.20089237E+00  1.74441537E+00
  3    3    3      Mg   12  --   1.54024540E+02  1.16268364E+01  2.29409419E+00  1.69594020E+00
  4    4    4      Mg   12  --   1.35888559E+02  1.18078087E+01  2.20311311E+00  1.74666146E+00
  5    5    5      Br   35  --   2.04044072E+02  3.39621959E+01 -1.37933838E+00  7.10830562E+00
  6    6    6      Br   35  --   1.94871413E+02  3.49230335E+01 -1.36004104E+00  7.13874021E+00
  7    7    7      Br   35  --   1.99751932E+02  3.43647273E+01 -1.26635243E+00  7.13123505E+00
  8    8    8      Br   35  --   1.90350271E+02  3.53605178E+01 -1.42592533E+00  7.12838736E+00
  9    9    9      Br   35  --   2.11791776E+02  3.48029581E+01 -1.24451805E+00  7.14142122E+00
  10   10   10     Br   35  --   1.90686839E+02  3.38500272E+01 -1.39663747E+00  7.14840559E+00
  11   11   11     Br   35  --   1.99253708E+02  3.43589910E+01 -1.29349202E+00  7.15658511E+00
  12   12   12     Br   35  --   1.93432027E+02  3.45364951E+01 -1.42024713E+00  7.14601855E+00
  13   13   13     Br   35  --   1.89340966E+02  3.47965842E+01 -1.39590346E+00  7.13250756E+00
  14   14   14     Br   35  --   1.93492141E+02  3.78678638E+01 -1.31497843E+00  7.16311705E+00
  15   15   15     Br   35  --   1.91514646E+02  3.39869863E+01 -1.41216848E+00  7.13922331E+00
  16   16   16     Br   35  --   1.99672015E+02  3.53940033E+01 -1.37199082E+00  7.14391701E+00
  17   17   17     Br   35  --   1.91337546E+02  3.39933801E+01 -1.42592183E+00  7.13920803E+00
  18   18   18     Br   35  --   1.96886401E+02  3.44141419E+01 -1.31920458E+00  7.12782502E+00
  19   19   19     Br   35  --   1.97762846E+02  3.42038230E+01 -1.36771639E+00  7.13732050E+00
  20   20   20     Br   35  --   1.97318609E+02  3.39138537E+01 -1.35251691E+00  7.14605847E+00
  21   21   21     Br   35  --   1.82633235E+02  3.37532444E+01 -1.41956081E+00  7.11521513E+00
  22   22   22     Br   35  --   1.97217622E+02  3.40705373E+01 -1.37059311E+00  7.14178231E+00
  23   23   23     Ba   56  --   3.28657461E+02  5.42850259E+01  3.14191858E+00  9.73457726E+00
  24   24   24     Ba   56  --   3.43566668E+02  5.43050966E+01  3.13210280E+00  9.70115780E+00
  25   25   25     Ba   56  --   3.31133927E+02  5.41167798E+01  3.14845827E+00  9.72933144E+00
  26   26   26     Ba   56  --   3.37071984E+02  5.41708639E+01  3.12891559E+00  9.72219221E+00
  27   27   27     Ba   56  --   3.70447022E+02  5.39173054E+01  3.14092566E+00  9.69751157E+00
------------------------------------------------------------------------------------------------
  Sum                            5.79024662E+03  9.40152850E+02 -1.16236976E-09  1.84000000E+02
```

critic2 took 28.4 s, reading the grids included, with 16 threads (AMD EPYC).

| Element | Valence | Mean N | Hirshfeld charge (e) | Bader charge (e) |
| --- | --- | --- | --- | --- |
| Ba | 10 | 9.717 | +0.283 | +1.577 |
| Mg | 2 | 1.732 | +0.268 | +1.665 |
| Br | 7 | 7.138 | -0.138 | -0.808 |

The nominal charges are oxidation states that were assumed with the composition, and not calculated, so they need not be this structure's. Against them the mean Bader charges are Ba +1.58 for +2 (79%), Mg +1.67 for +2 (83%) and Br -0.81 for -1 (81%).

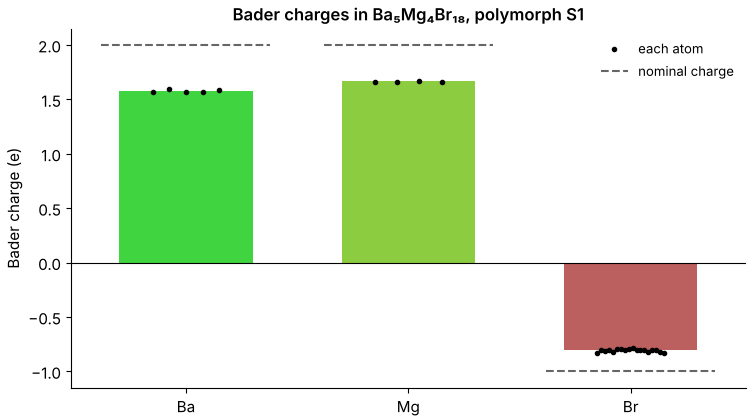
The Bader charge of each atom (dots) and each element's mean (bars), with the assumed nominal charges (dashed).

Neighbours are pairs with no third atom in the sphere that they span, and within 1.2 times either atom's nearest distance, with each distance scaled by the two covalent radii. A contact with under a fifth of the density of the densest one between the same elements is left out, as is one whose line dips twice. Along each pair's straight line the density of all electrons was interpolated, and its least value found. That lies close to the bond critical point of an unbent bond. It is low where closed shells touch, and higher where electrons are shared. Its place divides the distance into two radii.

| Pair | Distance (Å) | In the cell | Least density (e/Å³) | First radius (Å) | Second radius (Å) |
| --- | --- | --- | --- | --- | --- |
| Mg4–Br10 | 2.570 | 1 | 0.193 | 0.95 | 1.62 |
| Mg1–Br2 | 2.588 | 1 | 0.191 | 0.96 | 1.63 |
| Mg3–Br5 | 2.589 | 1 | 0.193 | 0.96 | 1.63 |
| Mg2–Br3 | 2.599 | 1 | 0.189 | 0.96 | 1.64 |
| Mg2–Br15 | 2.617 | 1 | 0.180 | 0.97 | 1.65 |
| Mg4–Br7 | 2.627 | 1 | 0.177 | 0.97 | 1.66 |
| Mg3–Br14 | 2.630 | 1 | 0.171 | 0.97 | 1.66 |
| Mg4–Br16 | 2.641 | 1 | 0.170 | 0.98 | 1.66 |
| Mg2–Br18 | 2.652 | 1 | 0.163 | 0.98 | 1.67 |
| Mg1–Br9 | 2.667 | 1 | 0.161 | 0.99 | 1.68 |
| Mg3–Br3 | 2.667 | 1 | 0.158 | 0.99 | 1.68 |
| Mg1–Br12 | 2.668 | 1 | 0.160 | 0.99 | 1.68 |
| Mg1–Br4 | 2.672 | 1 | 0.159 | 0.99 | 1.68 |
| Mg3–Br1 | 2.678 | 1 | 0.156 | 0.99 | 1.69 |
| Mg2–Br1 | 2.686 | 1 | 0.154 | 0.99 | 1.69 |
| Mg4–Br14 | 2.686 | 1 | 0.151 | 0.99 | 1.69 |
| Mg1–Br11 | 2.694 | 1 | 0.149 | 1.00 | 1.70 |
| Mg4–Br5 | 2.727 | 1 | 0.142 | 1.01 | 1.72 |
| Mg1–Br13 | 2.735 | 1 | 0.136 | 1.01 | 1.72 |
| Mg2–Br17 | 2.747 | 1 | 0.134 | 1.02 | 1.73 |
| Mg2–Br8 | 2.748 | 1 | 0.133 | 1.02 | 1.73 |
| Mg4–Br6 | 2.752 | 1 | 0.131 | 1.02 | 1.73 |
| Mg3–Br17 | 2.755 | 1 | 0.127 | 1.02 | 1.74 |
| Mg3–Br18 | 2.988 | 1 | 0.081 | 1.11 | 1.88 |
| Ba5–Br10 | 3.066 | 1 | 0.204 | 1.50 | 1.56 |
| Ba5–Br14 | 3.160 | 1 | 0.166 | 1.55 | 1.61 |
| Ba3–Br9 | 3.202 | 1 | 0.158 | 1.57 | 1.63 |
| Ba4–Br12 | 3.205 | 1 | 0.155 | 1.57 | 1.63 |
| Ba4–Br17 | 3.213 | 1 | 0.152 | 1.57 | 1.64 |
| Ba3–Br15 | 3.223 | 1 | 0.149 | 1.58 | 1.64 |
| Ba2–Br16 | 3.225 | 1 | 0.150 | 1.58 | 1.64 |
| Ba3–Br12 | 3.232 | 1 | 0.145 | 1.58 | 1.65 |
| Ba1–Br7 | 3.242 | 1 | 0.147 | 1.59 | 1.65 |
| Ba4–Br15 | 3.263 | 1 | 0.135 | 1.60 | 1.66 |
| Ba1–Br10 | 3.268 | 1 | 0.136 | 1.60 | 1.67 |
| Ba4–Br9 | 3.280 | 1 | 0.133 | 1.61 | 1.67 |
| Ba5–Br3 | 3.281 | 1 | 0.130 | 1.61 | 1.67 |
| Ba2–Br4 | 3.284 | 1 | 0.133 | 1.61 | 1.67 |
| Ba4–Br13 | 3.289 | 1 | 0.130 | 1.61 | 1.68 |
| Ba2–Br7 | 3.295 | 1 | 0.131 | 1.61 | 1.68 |
| Ba3–Br8 | 3.296 | 1 | 0.127 | 1.62 | 1.68 |
| Ba1–Br6 | 3.297 | 1 | 0.130 | 1.62 | 1.68 |
| Ba1–Br16 | 3.301 | 1 | 0.127 | 1.62 | 1.68 |
| Ba2–Br6 | 3.312 | 1 | 0.123 | 1.62 | 1.69 |
| Ba1–Br11 | 3.320 | 1 | 0.122 | 1.63 | 1.69 |
| Ba1–Br2 | 3.320 | 1 | 0.124 | 1.63 | 1.69 |
| Ba2–Br2 | 3.321 | 1 | 0.122 | 1.63 | 1.69 |
| Ba5–Br18 | 3.323 | 1 | 0.121 | 1.63 | 1.69 |
| Ba5–Br8 | 3.325 | 1 | 0.120 | 1.63 | 1.70 |
| Ba3–Br17 | 3.337 | 1 | 0.114 | 1.64 | 1.70 |
| Ba4–Br11 | 3.341 | 1 | 0.117 | 1.64 | 1.70 |
| Ba3–Br13 | 3.343 | 1 | 0.116 | 1.64 | 1.70 |
| Ba1–Br4 | 3.371 | 1 | 0.109 | 1.65 | 1.72 |
| Ba4–Br8 | 3.378 | 1 | 0.107 | 1.66 | 1.72 |
| Ba3–Br4 | 3.381 | 1 | 0.106 | 1.66 | 1.72 |
| Ba5–Br6 | 3.387 | 1 | 0.107 | 1.66 | 1.73 |
| Ba1–Br13 | 3.405 | 1 | 0.102 | 1.67 | 1.74 |
| Ba5–Br1 | 3.452 | 1 | 0.093 | 1.69 | 1.76 |
| Ba2–Br11 | 3.484 | 1 | 0.086 | 1.71 | 1.78 |
| Ba2–Br5 | 3.490 | 1 | 0.086 | 1.71 | 1.78 |
| Ba3–Br18 | 3.595 | 1 | 0.071 | 1.76 | 1.83 |
| Ba2–Br9 | 3.645 | 1 | 0.061 | 1.79 | 1.86 |
| Ba4–Br1 | 3.809 | 1 | 0.045 | 1.83 | 1.98 |
| Ba4–Mg1 | 4.007 | 1 | 0.045 | 2.00 | 2.00 |
| Ba2–Mg4 | 4.017 | 1 | 0.044 | 2.01 | 2.01 |
| Ba5–Mg2 | 4.056 | 1 | 0.040 | 1.99 | 2.07 |
| Ba1–Mg1 | 4.124 | 1 | 0.041 | 2.02 | 2.10 |
| Ba3–Mg2 | 4.127 | 1 | 0.041 | 2.02 | 2.10 |

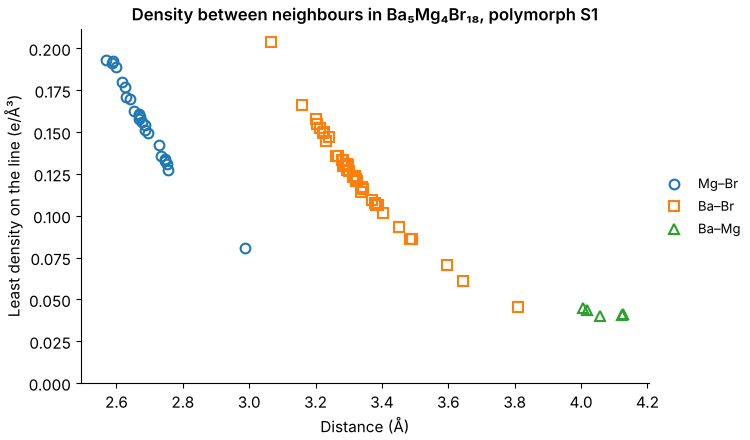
The least electron density on the straight line between each pair of neighbours, against their distance.

This is the density in e/Å³ along the densest contact of each pair of elements, against the share of the way from the first atom to the second.

| Share | Mg–Br, 2.57 Å | Ba–Br, 3.07 Å | Ba–Mg, 4.01 Å |
| --- | --- | --- | --- |
| 0.15 | 8.6 | 15.4 | 4.41 |
| 0.20 | 2.67 | 4.04 | 1.69 |
| 0.25 | 0.854 | 1.89 | 0.814 |
| 0.30 | 0.332 | 1.1 | 0.356 |
| 0.35 | 0.203 | 0.621 | 0.152 |
| 0.40 | 0.201 | 0.354 | 0.0743 |
| 0.45 | 0.251 | 0.231 | 0.0496 |
| 0.50 | 0.338 | 0.204 | 0.0448 |
| 0.55 | 0.469 | 0.247 | 0.0473 |
| 0.60 | 0.664 | 0.356 | 0.0523 |
| 0.65 | 0.938 | 0.549 | 0.0578 |
| 0.70 | 1.32 | 0.858 | 0.0651 |
| 0.75 | 2 | 1.32 | 0.0879 |
| 0.80 | 4.53 | 2.29 | 0.232 |
| 0.85 | 18.4 | 7.77 | 1.2 |

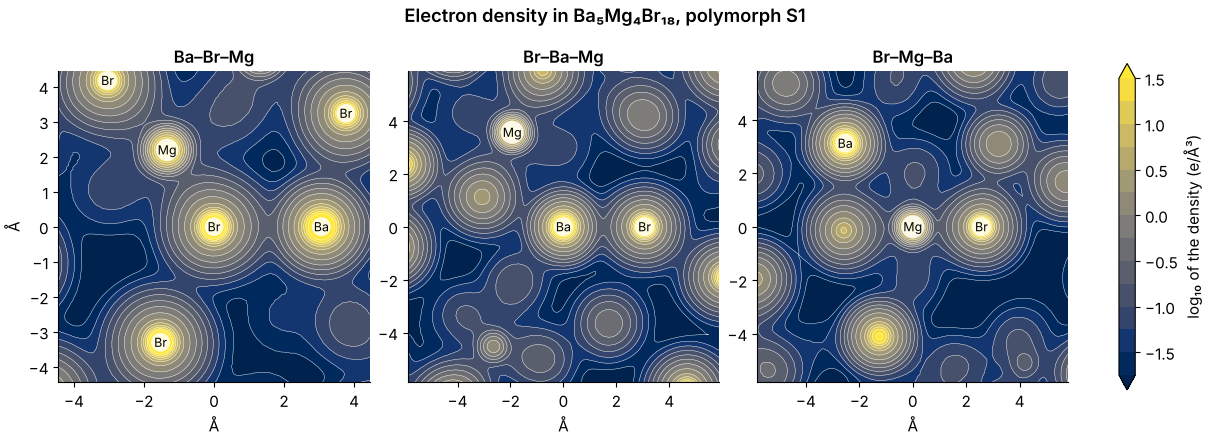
The density of all electrons in planes through Ba–Br–Mg, Br–Ba–Mg and Br–Mg–Ba, with contours a quarter of a decade apart. Atoms within 0.35 Å of a plane are labelled.

The electron localisation function, ELF, is near 1 where electrons pair, 0.5 in a uniform gas, and near 0 between closed shells. It was found from the smooth valence orbitals on a grid of 42×50×96 points, so it is only qualitative near a nucleus, and means nothing inside the cores. These are its values along the same lines.

| Share | Mg–Br | Ba–Br | Ba–Mg |
| --- | --- | --- | --- |
| 0.25 | 0.20 | 0.89 | 0.87 |
| 0.30 | 0.43 | 0.87 | 0.69 |
| 0.35 | 0.62 | 0.75 | 0.27 |
| 0.40 | 0.74 | 0.43 | 0.05 |
| 0.45 | 0.81 | 0.17 | 0.02 |
| 0.50 | 0.85 | 0.16 | 0.03 |
| 0.55 | 0.87 | 0.38 | 0.04 |
| 0.60 | 0.88 | 0.70 | 0.05 |
| 0.65 | 0.89 | 0.84 | 0.06 |
| 0.70 | 0.88 | 0.88 | 0.07 |
| 0.75 | 0.85 | 0.88 | 0.06 |

| Pair | Mean ELF where the density is least |
| --- | --- |
| Mg–Br | 0.62 |
| Ba–Br | 0.08 |
| Ba–Mg | 0.03 |

Only the outer shell of Mg counts in this ELF, which raises it beside that element even where a bond is ionic. A high value there doesn't show covalent bonding.

Its maxima above 0.6 that lie over 0.45 Å from every nucleus mark bonding pairs, lone pairs, or the closed outer shell of an anion or a cation. One this close to a heavy atom can lie inside its core. In a void with almost no density the function is unreliable. Those over 0.5 Å beyond the nearest atom's covalent radius aren't listed. This is the highest beside each site.

| Nearest site | ELF | Fractional position | Distance (Å) | Next nearest | Its distance (Å) |
| --- | --- | --- | --- | --- | --- |
| Ba5 | 0.92 | 0.786 0.860 0.365 | 0.83 | Br10 | 2.79 |
| Ba4 | 0.91 | 0.143 0.380 0.688 | 0.86 | Br1 | 2.96 |
| Ba2 | 0.91 | 0.643 0.520 0.083 | 0.85 | Br6 | 3.03 |
| Ba3 | 0.91 | 0.643 0.740 0.740 | 0.83 | Br12 | 2.79 |
| Ba1 | 0.91 | 0.833 0.020 0.062 | 0.83 | Br6 | 2.94 |
| Br5 | 0.91 | 0.095 0.320 0.271 | 0.81 | Mg3 | 3.02 |
| Br3 | 0.91 | 0.690 0.360 0.365 | 0.86 | Br7 | 2.96 |
| Br14 | 0.91 | 0.286 0.860 0.427 | 0.79 | Mg3 | 3.04 |
| Br1 | 0.90 | 0.095 0.480 0.552 | 0.86 | Ba4 | 3.05 |
| Br7 | 0.90 | 0.762 0.240 0.250 | 0.82 | Br3 | 2.97 |
| Br15 | 0.90 | 0.667 0.260 0.760 | 0.81 | Mg2 | 3.09 |
| Br11 | 0.90 | 0.786 0.360 0.896 | 0.85 | Br9 | 3.08 |
| Br10 | 0.90 | 0.167 0.740 0.229 | 0.87 | Mg4 | 2.94 |
| Br12 | 0.90 | 0.119 0.800 0.698 | 0.82 | Br17 | 3.03 |
| Br9 | 0.90 | 0.429 0.480 0.917 | 0.84 | Ba2 | 2.85 |
| Br18 | 0.90 | 0.929 0.980 0.562 | 0.81 | Mg2 | 3.01 |
| Br2 | 0.90 | 0.976 0.560 0.104 | 0.86 | Mg1 | 3.10 |
| Br8 | 0.90 | 0.476 0.640 0.562 | 0.83 | Ba5 | 3.01 |
| Br13 | 0.90 | 0.310 0.980 0.906 | 0.87 | Br16 | 3.12 |
| Br16 | 0.90 | 0.476 0.080 0.031 | 0.84 | Mg4 | 3.05 |
| Br17 | 0.90 | 0.405 0.020 0.615 | 0.81 | Ba3 | 2.67 |
| Br4 | 0.90 | 0.738 0.920 0.938 | 0.81 | Ba1 | 2.85 |
| Br6 | 0.89 | 0.548 0.680 0.208 | 0.83 | Ba2 | 2.71 |

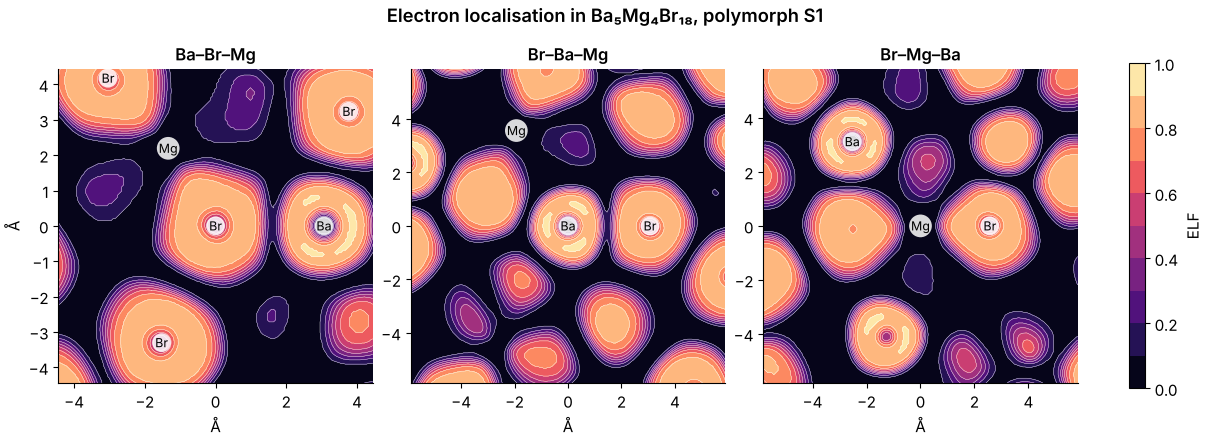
The electron localisation function of the valence electrons in planes through Ba–Br–Mg, Br–Ba–Mg and Br–Mg–Ba. Atoms within 0.35 Å of a plane are labelled, and values inside their cores mean nothing. Any specks or ragged edges where the density is low are numerical noise.

VASP averages an electron's electrostatic energy in the smooth density over a small sphere round each nucleus. Between atoms of one element, a lower energy tends to bind the core electrons more tightly. It isn't a core level, which also feels exchange and correlation, and the true shape of the atom's own shells inside its sphere. So calculated core levels can split by more or less. These are VASP's values in eV, with the atoms in order of atomic number.

```
 average (electrostatic) potential at core
       1 -42.9522       2 -43.1691       3 -43.4051       4 -42.7573       5 -68.3190
       6 -67.7442       7 -67.9909       8 -68.0147       9 -67.7575      10 -67.7701
      11 -67.6315      12 -68.1269      13 -67.9744      14 -67.6347      15 -67.8825
      16 -68.0027      17 -67.9812      18 -68.0773      19 -68.0446      20 -67.6998
      21 -68.3942      22 -68.1246      23 -90.4824      24 -90.7683      25 -90.7945
      26 -90.8120      27 -90.7933
```

| Site | Energy at the core (eV) | Below the element's mean (eV) | Madelung potential of the Bader charges (V) | Of the nominal charges (V) |
| --- | --- | --- | --- | --- |
| Ba1 | -90.482 | -0.25 | -10.96 | -13.98 |
| Ba2 | -90.768 | +0.04 | -11.10 | -14.03 |
| Ba3 | -90.794 | +0.06 | -10.52 | -13.21 |
| Ba4 | -90.812 | +0.08 | -10.40 | -13.06 |
| Ba5 | -90.793 | +0.06 | -10.92 | -13.74 |
| Mg1 | -42.952 | -0.12 | -12.81 | -15.55 |
| Mg2 | -43.169 | +0.10 | -12.40 | -14.91 |
| Mg3 | -43.405 | +0.33 | -13.19 | -15.93 |
| Mg4 | -42.757 | -0.31 | -13.21 | -16.22 |
| Br1 | -68.319 | +0.37 | +7.65 | +9.26 |
| Br2 | -67.744 | -0.21 | +6.24 | +7.65 |
| Br3 | -67.991 | +0.04 | +7.25 | +8.74 |
| Br4 | -68.015 | +0.06 | +6.82 | +8.47 |
| Br5 | -67.757 | -0.20 | +6.60 | +7.80 |
| Br6 | -67.770 | -0.18 | +6.16 | +7.57 |
| Br7 | -67.632 | -0.32 | +6.31 | +7.73 |
| Br8 | -68.127 | +0.17 | +7.11 | +8.95 |
| Br9 | -67.974 | +0.02 | +6.77 | +8.48 |
| Br10 | -67.635 | -0.32 | +6.15 | +7.61 |
| Br11 | -67.882 | -0.07 | +6.60 | +8.18 |
| Br12 | -68.003 | +0.05 | +6.87 | +8.68 |
| Br13 | -67.981 | +0.03 | +6.70 | +8.39 |
| Br14 | -68.077 | +0.12 | +7.34 | +8.86 |
| Br15 | -68.045 | +0.09 | +6.91 | +8.73 |
| Br16 | -67.700 | -0.25 | +6.20 | +7.62 |
| Br17 | -68.394 | +0.44 | +8.05 | +9.91 |
| Br18 | -68.125 | +0.17 | +7.46 | +9.09 |

The Madelung potentials are Ewald sums over point charges at the other nuclei. A higher one binds electrons more tightly, but it leaves out the atom's own charge and the shapes of its neighbours, so it need not follow small shifts. Their energy, E = ½ Σ qV, is -5.01 eV per atom with the Bader charges and -7.65 with the nominal ones.
